# Inelastic neutron scattering: Sm4Au3Br11, polymorph S6

The nominal charges in Sm4Au3Br11 are Sm +2, Au +1 and Br -1.

The phonons here are calculated in the learned interatomic potential that was used for the structure search.

A neutron that creates a phonon loses that phonon's energy, so the scattering at each momentum transfer Q maps the spectrum. For one mode of angular frequency ω and eigenvector e, the strength is |Σ b·exp(−Q·U·Q/2)·(Q·e)/√m|²·(n + 1)·ħ/(2ω). Σ runs over the primitive cell's N atoms, b is the natural element's coherent scattering length in pymatgen's table, U the atom's mean square displacement, m its mass and n the mode's occupation. The dynamical matrix is taken at Q with the atoms' positions in its phases, so e already holds the phase factor through which the atoms interfere. S(Q, E) is the sum of the strengths in an energy bin, averaged over the directions of Q, and divided by N and by the bin's width. Modes under 0.1 THz are left out.

## Polymorph S6

The phonons are the learned potential's, from a supercell of 1440 atoms. In each of 40 shells of Q, 0.25 1/Å thick, 100 vectors were drawn at random. The table gives S(Q, E) in thousandths of fm² per meV and atom, averaged over ranges of Q in 1/Å. Empty rows are skipped. Below the optical modes the scattering comes from few of the vectors, and is the least sure. Warming fills the low modes, but its thermal factor also weakens every one-phonon line, so the warm spectrum can lie under the cold one at high energies.

| Energy (meV) | 20 K, Q 0 to 2 | 20 K, Q 2 to 4 | 20 K, Q 4 to 6 | 20 K, Q 6 to 8 | 20 K, Q 8 to 10 | 300 K, Q 2 to 10 |
| --- | --- | --- | --- | --- | --- | --- |
| 0.0 to 0.6 | 0.2 | 8.2 | 36.6 | 39.6 | 60.8 | 234.7 |
| 0.6 to 1.3 | 2.3 | 45.6 | 156.8 | 171.2 | 177.6 | 824.6 |
| 1.3 to 1.9 | 3.7 | 39.1 | 104.3 | 150.5 | 223.2 | 608.2 |
| 1.9 to 2.6 | 3.7 | 45.5 | 102.0 | 211.7 | 334.2 | 676.5 |
| 2.6 to 3.2 | 4.0 | 55.3 | 136.3 | 228.0 | 376.6 | 670.7 |
| 3.2 to 3.9 | 5.0 | 59.9 | 142.7 | 250.1 | 414.6 | 649.9 |
| 3.9 to 4.5 | 5.1 | 54.1 | 135.0 | 247.0 | 382.5 | 550.2 |
| 4.5 to 5.2 | 4.1 | 43.9 | 113.1 | 194.0 | 302.5 | 405.6 |
| 5.2 to 5.8 | 4.4 | 49.6 | 118.9 | 226.7 | 358.2 | 421.0 |
| 5.8 to 6.4 | 4.1 | 49.4 | 126.1 | 216.8 | 351.0 | 387.3 |
| 6.4 to 7.1 | 4.4 | 44.1 | 111.6 | 207.6 | 320.7 | 328.6 |
| 7.1 to 7.7 | 3.0 | 33.8 | 80.1 | 152.9 | 228.4 | 222.6 |
| 7.7 to 8.4 | 3.9 | 42.3 | 96.6 | 177.3 | 280.1 | 249.7 |
| 8.4 to 9.0 | 3.3 | 28.7 | 74.6 | 140.5 | 207.3 | 177.1 |
| 9.0 to 9.7 | 5.8 | 47.6 | 128.8 | 239.5 | 349.0 | 280.7 |
| 9.7 to 10.3 | 7.4 | 62.6 | 153.8 | 291.9 | 437.5 | 323.2 |
| 10.3 to 10.9 | 6.0 | 46.0 | 127.4 | 227.1 | 336.9 | 243.3 |
| 10.9 to 11.6 | 5.7 | 39.5 | 108.4 | 186.2 | 278.3 | 196.4 |
| 11.6 to 12.2 | 4.8 | 38.4 | 98.4 | 186.2 | 269.2 | 182.4 |
| 12.2 to 12.9 | 4.7 | 30.3 | 76.4 | 140.2 | 207.4 | 135.4 |
| 12.9 to 13.5 | 4.7 | 29.3 | 79.0 | 138.1 | 212.0 | 130.2 |
| 13.5 to 14.2 | 7.3 | 42.5 | 118.3 | 215.1 | 331.5 | 193.0 |
| 14.2 to 14.8 | 7.4 | 45.8 | 119.3 | 222.9 | 336.5 | 192.9 |
| 14.8 to 15.5 | 5.6 | 36.0 | 92.4 | 172.8 | 264.4 | 146.8 |
| 15.5 to 16.1 | 9.2 | 50.2 | 138.0 | 252.8 | 385.7 | 205.3 |
| 16.1 to 16.7 | 6.4 | 37.4 | 96.6 | 175.1 | 281.2 | 144.7 |
| 16.7 to 17.4 | 3.5 | 22.4 | 58.3 | 104.5 | 167.6 | 85.0 |
| 17.4 to 18.0 | 3.6 | 23.2 | 61.7 | 113.4 | 166.0 | 86.4 |
| 18.0 to 18.7 | 2.9 | 15.7 | 42.1 | 73.5 | 118.2 | 57.3 |
| 18.7 to 19.3 | 2.3 | 13.0 | 35.9 | 64.6 | 93.3 | 46.8 |
| 19.3 to 20.0 | 3.8 | 21.1 | 55.2 | 102.7 | 148.9 | 74.6 |
| 20.0 to 20.6 | 3.1 | 16.0 | 41.5 | 84.2 | 118.7 | 58.3 |
| 20.6 to 21.2 | 2.6 | 15.2 | 40.4 | 71.7 | 103.7 | 49.4 |
| 21.2 to 21.9 | 1.4 | 9.2 | 23.5 | 45.8 | 71.2 | 29.9 |
| 21.9 to 22.5 | 1.6 | 8.0 | 20.9 | 40.1 | 63.0 | 26.6 |
| 22.5 to 23.2 | 0.7 | 3.6 | 9.8 | 17.4 | 26.5 | 12.0 |
| 23.2 to 23.8 | 0.1 | 0.3 | 0.6 | 1.5 | 2.9 | 1.0 |
| 24.5 to 25.1 | 1.2 | 3.8 | 11.2 | 23.0 | 36.9 | 15.1 |

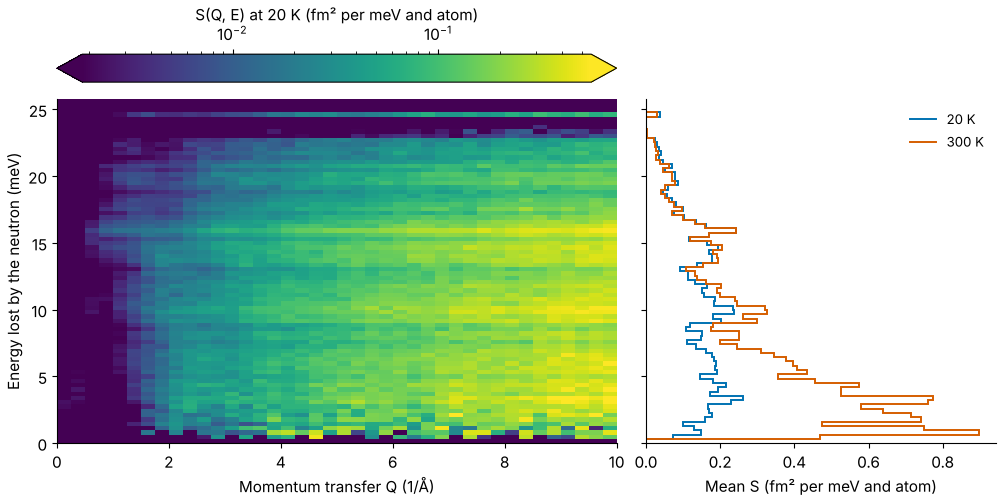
The coherent one-phonon scattering by a powder of S6 at 20 K (left, on a logarithmic scale), and its mean over Q from 2 to 10 1/Å at two temperatures (right). The speckle comes from sampling 100 vectors in each shell of Q.

These are the peaks of the mean spectrum at 20 K. A peak is a bin, 0.32 meV wide, that stands over three combined standard errors above the dip between it and any higher one. The search starts after the first bin that lies wholly above 0.1 THz, and at most the ten highest are listed.

| Energy (meV) | THz | S (fm² per meV and atom) | Standard error of S over ten batches of directions |
| --- | --- | --- | --- |
| 3.4 | 0.82 | 0.2606 | ±0.0126 |
| 4.3 | 1.05 | 0.2151 | ±0.0070 |
| 5.3 | 1.28 | 0.1905 | ±0.0054 |
| 8.2 | 1.99 | 0.1511 | ±0.0046 |
| 9.2 | 2.22 | 0.2015 | ±0.0035 |
| 9.8 | 2.37 | 0.2373 | ±0.0033 |
| 14.6 | 3.54 | 0.1933 | ±0.0056 |
| 15.9 | 3.85 | 0.2428 | ±0.0041 |
| 17.5 | 4.24 | 0.1007 | ±0.0027 |
| 19.5 | 4.71 | 0.0871 | ±0.0025 |

## Limits

As a test, six supercells were drawn from the harmonic phonons' own distribution of displacements, with zero-point motion. This is the rms force that the harmonic constants miss in them, as a share of the whole, at the first of 100, 300 and 600 K where it passes 40%. The test's supercell is smaller than the phonons', and has harmonic constants of its own. A large share need not shift an element's mean frequency much.

| T (K) | All atoms of S6 | Br | Sm | Au |
| --- | --- | --- | --- | --- |
| 600 | 40% | 37% | 39% | 46% |

The bars cover the sampling alone. Incoherent scattering, absorption, scattering by several phonons and the modes' widths are left out, as is which Q and E an instrument can reach. In S6 40% of the rms force at 600 K isn't harmonic, so its values at that temperature and above are rough. No separate long-range electric term is added to the phonons, so the splitting of longitudinal from transverse optical modes is missing at Γ and rough near it. Neutrons are strongly absorbed by natural Sm, and that absorption is left out. The potential has no spins, and magnetic scattering is left out. The scattering length of Sm is complex and depends on energy, and one real number is used for it.
